# Polymorphs under pressure: KRbV3AgO9, polymorph F1

DFT here is VASP in r²SCAN+rVV10.

The nominal charges in KRbV3AgO9 are K +1, Rb +1, V +5, Ag +1 and O -2.

## The polymorphs of KRbV3AgO9 under pressure

Pressure favours the denser polymorph, since its free energy rises at a rate equal to its volume. All are counted from F1, which has the lowest free energy at 300 K among those calculated in DFT, though it need not have the lowest static energy. To first order, one that lies ΔF above it and differs in volume by ΔV overtakes it at P = −ΔF/ΔV, where one GPa times one Å³ is 6.2415 meV. The static energy ΔE gives a second estimate, without vibrations or the orderings' entropy.

No new runs are needed for this. A static energy is that of the polymorph's lowest state, as it was relaxed for the ranking in r²SCAN+rVV10, with no spin–orbit coupling, and a volume is the mean over its states by their shares at 300 K. The free energies are those of the polymorphs' ranking, which adds the learned potential's harmonic vibrations and the orderings' entropy to DFT's energies. A relaxation settles a volume only roughly, so a ΔV within a chosen 0.5%, here 0.078 Å³/atom, is taken to leave the crossing unresolved.

| polymorph | volume (Å³/atom) | ΔV (Å³/atom) | ΔF at 300 K (meV/atom) | static ΔE (meV/atom) | crossing at 300 K (GPa) | static crossing (GPa) |
| --- | --- | --- | --- | --- | --- | --- |
| F1 | 15.633 | 0.000 | 0.00 | 0.00 | — | — |
| F3 | 15.676 | +0.043 | +12.76 | +13.56 | unresolved | unresolved |
| S516 | 15.041 | -0.592 | +14.39 | +15.70 | 3.89 | 4.25 |
| S655 | 15.055 | -0.578 | +15.31 | +16.92 | 4.24 | 4.69 |
| S938 | 16.138 | +0.505 | +18.54 | +18.50 | none | none |
| F2 | 15.844 | +0.211 | +28.73 | +22.86 | none | none |
| S315 | 15.667 | +0.034 | +31.04 | +24.19 | unresolved | unresolved |
| S290 | 15.607 | -0.026 | +31.29 | +24.80 | unresolved | unresolved |
| F4 | 15.880 | +0.247 | +36.86 | +39.54 | none | none |
| S1708 | 17.849 | +2.216 | +41.73 | +41.80 | none | none |

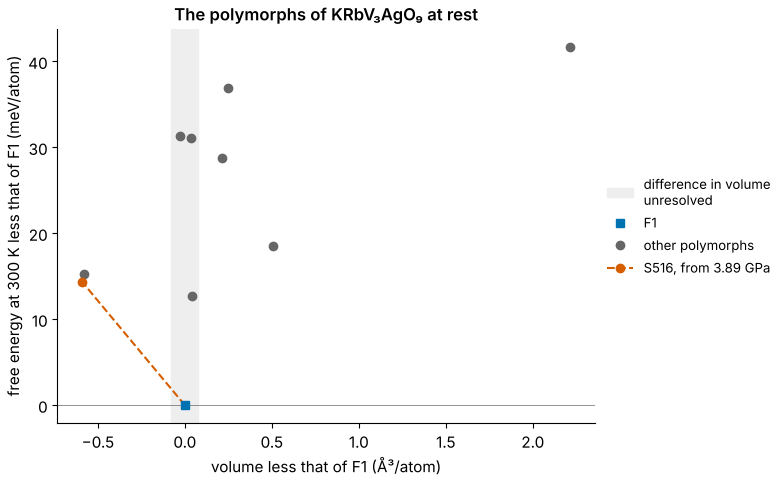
Each polymorph's free energy at 300 K against its static volume, both counted from those of F1. Pressure favours the points to the left. A dashed line leads to each polymorph that takes over, and its steepness is proportional to the pressure at which it does.

First order neglects that two polymorphs may compress differently, so it holds only at a pressure that is small beside the bulk modulus. That of F1's main ordering is 46.1 GPa, and the order is followed to a fifth of it, 9.2 GPa. At 300 K, S516 takes over from F1 at 14.39/(0.592 × 6.2415) = 3.89 GPa. Moving their difference in volume by 0.078 either way makes that 3.44 to 4.49 GPa, and each meV per atom of error in their free energies moves it by 0.27 GPa. Allowing for a volume that is up to 0.078 Å³/atom smaller than calculated, S655 might overtake F1 below 3.89 GPa. Allowing for a volume that is up to 0.078 Å³/atom smaller than calculated, S655 might overtake S516 below 9.2 GPa.

### How far to trust it

The thermal terms are the learned potential's and harmonic, which is poor for a polymorph with soft modes, and nothing here measures their error. The volumes are static ones at rest, so thermal expansion is left out. Only polymorphs that were calculated in DFT are compared, so a denser one that is high at rest would be missed, and so would decomposition into other compounds.
